# Optical properties: SrCuHg3Au2I12, polymorph S514

The nominal charges in SrCuHg3Au2I12 are Sr +2, Cu +2, Hg +2, Au +1 and I -1.

It is one ordered structure, in space group P1.



### Set-up

The cell has 19 atoms, and these vectors in Å, which fix the axes x, y and z and all fractional coordinates: a₁ = (4.3536, 0.0019, -0.0073); a₂ = (1.4492, 8.1087, 0.0250); a₃ = (0.4204, 3.6089, 20.2184). The ground state is that of r²SCAN+rVV10 in VASP, at 600 eV on an 8×4×2 mesh, with 203 valence electrons.

```
       N       E                     dE             d eps       ncg     rms          rms(c)
DAV:   1    -0.581420894305E+03   -0.58142E+03   -0.19343E+01 13830   0.533E+01    0.413E+01
DAV:   2    -0.667067662558E+03   -0.85647E+02   -0.19234E+03 13470   0.151E+02    0.243E+02
DAV:   3    -0.649395625369E+03    0.17672E+02   -0.96204E+01 12885   0.322E+01    0.172E+02
DAV:   4    -0.592280841108E+03    0.57115E+02   -0.22429E+02 13545   0.445E+01    0.544E+01
DAV:   5    -0.583190731618E+03    0.90901E+01   -0.32347E+01 12975   0.262E+01    0.177E+01
DAV:   6    -0.580173668809E+03    0.30171E+01   -0.65544E+00 14730   0.111E+01    0.109E+01
DAV:   7    -0.578043479386E+03    0.21302E+01   -0.29397E+00 15870   0.116E+01    0.764E+00
DAV:   8    -0.576856025171E+03    0.11875E+01   -0.20689E+00 16125   0.127E+01    0.628E+00
DAV:   9    -0.576330358508E+03    0.52567E+00   -0.93816E-01 15900   0.109E+01    0.523E+00
DAV:  10    -0.576123568502E+03    0.20679E+00   -0.65499E-01 15825   0.933E+00    0.362E+00
DAV:  11    -0.576106586432E+03    0.16982E-01   -0.19095E-01 14520   0.248E+00    0.273E+00
DAV:  12    -0.576094718842E+03    0.11868E-01   -0.70941E-02 15960   0.258E+00    0.224E+00
DAV:  13    -0.576094859727E+03   -0.14088E-03   -0.27540E-02 12795   0.730E-01    0.188E+00
DAV:  14    -0.576096025885E+03   -0.11662E-02   -0.27327E-02 15840   0.168E+00    0.142E+00
DAV:  15    -0.576092042302E+03    0.39836E-02   -0.22754E-02 14580   0.129E+00    0.105E+00
DAV:  16    -0.576092278145E+03   -0.23584E-03   -0.41508E-03 14295   0.276E-01    0.800E-01
DAV:  17    -0.576092259772E+03    0.18373E-04   -0.71771E-04 11775   0.244E-01    0.574E-01
DAV:  18    -0.576092271947E+03   -0.12175E-04   -0.26349E-04 11745   0.152E-01    0.471E-01
DAV:  19    -0.576092259246E+03    0.12702E-04   -0.17757E-04 11205   0.116E-01    0.327E-01
DAV:  20    -0.576092247640E+03    0.11605E-04   -0.33894E-05 10020   0.508E-02    0.287E-01
DAV:  21    -0.576092247507E+03    0.13304E-06   -0.11587E-04 11925   0.107E-01    0.238E-01
DAV:  22    -0.576092241903E+03    0.56039E-05   -0.34586E-05  8130   0.571E-02
   1 F= -.57609224E+03 E0= -.57607794E+03  d E =-.286016E-01
```

Its density was then held while many empty bands were found on other meshes. ε₂ is the sum of the squared dipoles of all the vertical transitions at each energy, broadened by Gaussians of 0.2 eV, and ε₁ follows from it by the Kramers–Kronig relation. This treats electrons and holes as independent, so it has no excitons, no local fields and no transitions that need a phonon. These are the optical run's main settings.

```
ENCUT = 600
NBANDS = 307
ISMEAR = 0
SIGMA = 0.2
METAGGA = R2SCAN
LUSE_VDW = True
BPARAM = 11.95
CPARAM = 0.0093
ICHARG = 11
LOPTICS = True
OMEGAMAX = 120
NEDOS = 12001
CSHIFT = 0.01
```

### Convergence

Bands cross the Fermi level, so there is no gap, and the free electrons screen light with a plasma energy ωp, which their velocities at the Fermi level set. The run has no spin. Magnetic order or a larger cell, which it doesn't allow, could open a gap. A run is complete up to its top band's lowest level, measured from the Fermi level, and VASP rounds the number of bands up to suit its processors.

On the 8×5×2 mesh VASP gives this tensor of ωp², in eV²:

```
 plasma frequency squared (from intraband transitions)
       0.277      -0.016      -0.001
      -0.016       0.684       0.001
      -0.001       0.001       0.004
```

On the 9×5×2 mesh VASP gives this tensor of ωp², in eV²:

```
 plasma frequency squared (from intraband transitions)
       0.293      -0.016      -0.001
      -0.016       0.684       0.001
      -0.001       0.001       0.004
```

On the 10×5×2 mesh VASP gives this tensor of ωp², in eV²:

```
 plasma frequency squared (from intraband transitions)
       0.298      -0.016      -0.001
      -0.016       0.684       0.001
      -0.001       0.001       0.004
```

| Mesh | Distinct points | Bands | Complete to (eV) | ωp² along x (eV²) | Along y | Along z |
| --- | --- | --- | --- | --- | --- | --- |
| 8×5×2 | 42 | 360 | 26.77 | 0.28 | 0.68 | 0.00 |
| 9×5×2 | 46 | 360 | 26.78 | 0.29 | 0.68 | 0.00 |
| 10×5×2 | 52 | 360 | 26.75 | 0.30 | 0.68 | 0.00 |

A metal's sums are rough, so the meshes are averaged. The free electrons add −ωp² / (ω (ω + iγ)) to the tensor, with an assumed damping γ of 0.1 eV. VASP's mean ωp² is 0.326 eV², whose root is 0.57 eV. That is rough, and its filling is smeared by 0.2 eV. The calculation of the carriers, which interpolates the bands to a far denser mesh, gave principal plasma energies of 0.067, 0.665 and 0.988 eV. Those are used from here on, along their own axes: 0.067 eV along (0.00, 0.00, 1.00), 0.665 eV along (1.00, 0.02, 0.00) and 0.988 eV along (-0.02, 1.00, 0.00).

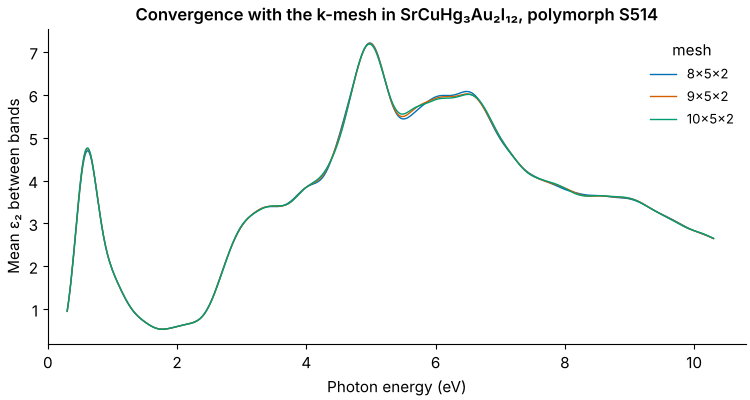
The mean ε₂ of transitions between bands on each k-mesh, as calculated, with no shift and no further smoothing.

### The spectrum

 These are rows of VASP's imaginary part, every 0.1 eV and then every 0.5, on the 10×5×2 mesh, which has only the transitions between bands.

```
  frequency dependent IMAGINARY DIELECTRIC FUNCTION (independent particle, no local field effects) density-density
     E(ev)      X         Y         Z
    0.100000    0.063465    0.073712    0.085786
    0.200000    0.237859    0.289670    0.360985
    0.300000    0.774260    0.901773    1.194414
    0.400000    1.898504    2.089668    2.903930
    0.500000    3.265675    3.485672    4.993290
    0.600000    3.965241    4.210575    6.093237
    0.700000    3.616421    3.845232    5.508081
    0.800000    2.796659    2.956940    4.077847
    0.900000    2.112244    2.274338    2.870825
    1.000000    1.678152    1.915406    2.125761
    1.100000    1.387334    1.632894    1.644168
    1.200000    1.147272    1.290957    1.313667
    1.300000    0.936281    0.945336    1.126425
    1.400000    0.771646    0.690641    1.025279
    1.500000    0.650574    0.545784    0.916975
    1.600000    0.558949    0.470845    0.784014
    1.700000    0.511181    0.435846    0.679670
    1.800000    0.525849    0.427385    0.641728
    1.900000    0.586536    0.427593    0.657230
    2.000000    0.654368    0.430199    0.700782
    2.100000    0.693762    0.443363    0.755278
    2.200000    0.689507    0.476909    0.818607
    2.300000    0.667053    0.549852    0.932776
    2.400000    0.692180    0.692679    1.156248
    2.500000    0.831864    0.934787    1.505036
    2.600000    1.103127    1.284801    1.950342
    2.700000    1.463272    1.712549    2.436954
    2.800000    1.864810    2.160774    2.880968
    2.900000    2.299734    2.546154    3.187595
    3.000000    2.768230    2.763156    3.329446
    3.100000    3.229298    2.768522    3.386094
    3.200000    3.617696    2.645147    3.463684
    3.300000    3.882577    2.525147    3.586519
    3.400000    4.005986    2.475169    3.689976
    3.500000    4.003383    2.479339    3.744210
    3.600000    3.899462    2.484602    3.844304
    3.700000    3.780728    2.454629    4.097258
    3.800000    3.772244    2.415872    4.467179
    3.900000    3.886762    2.427619    4.802723
    4.000000    4.033596    2.506432    4.990715
    4.100000    4.165695    2.614841    5.059846
    4.200000    4.348675    2.714012    5.120353
    4.300000    4.698514    2.815497    5.231055
    4.400000    5.245133    2.958441    5.395913
    4.500000    5.946157    3.127813    5.700606
    4.600000    6.755665    3.275082    6.315852
    4.700000    7.500690    3.435839    7.276810
    4.800000    7.952835    3.687976    8.355805
    4.900000    8.075976    3.998771    9.163165
    5.000000    7.951039    4.260117    9.317427
    5.100000    7.633946    4.447926    8.662494
    5.200000    7.178619    4.643930    7.457164
    5.300000    6.663831    4.930873    6.218763
    5.400000    6.230832    5.319721    5.333077
    5.500000    6.023687    5.740167    4.891031
    5.600000    6.006552    6.097164    4.776125
    5.700000    5.970617    6.366198    4.814159
    5.800000    5.806242    6.596947    4.911497
    5.900000    5.608504    6.818505    5.052043
    6.000000    5.492277    6.978530    5.190384
    6.100000    5.472205    7.006558    5.276317
    6.200000    5.497714    6.931940    5.340232
    6.300000    5.517781    6.851368    5.449318
    6.400000    5.519270    6.789846    5.632136
    6.500000    5.497951    6.688199    5.845689
    6.600000    5.424226    6.504551    5.980927
    6.700000    5.281930    6.252267    5.940462
    6.800000    5.098309    5.957449    5.693156
    6.900000    4.914646    5.659847    5.292705
    7.000000    4.753361    5.402401    4.873012
    7.100000    4.603292    5.178277    4.540916
    7.200000    4.449858    4.950867    4.290784
    7.300000    4.317057    4.715255    4.072177
    7.400000    4.238860    4.506858    3.886442
    7.500000    4.205427    4.347883    3.770718
    7.600000    4.177926    4.218047    3.734597
    7.700000    4.140060    4.092899    3.755150
    7.800000    4.095383    3.976345    3.783839
    7.900000    4.038786    3.878189    3.766149
    8.000000    3.967658    3.788308    3.695508
    8.100000    3.894803    3.702828    3.610109
    8.200000    3.833766    3.642310    3.543135
    8.300000    3.791526    3.621387    3.513645
    8.400000    3.763473    3.632471    3.525935
    8.500000    3.732169    3.653132    3.555719
    8.600000    3.691403    3.661682    3.572238
    8.700000    3.649003    3.667121    3.573860
    8.800000    3.599166    3.692031    3.578172
    8.900000    3.529370    3.718769    3.594162
    9.000000    3.450181    3.696299    3.617678
    9.100000    3.382856    3.603220    3.626115
    9.200000    3.328847    3.474756    3.581845
    9.300000    3.276139    3.366156    3.476786
    9.400000    3.214816    3.298113    3.347828
    9.500000    3.139734    3.245511    3.231250
    9.600000    3.055683    3.180546    3.133659
    9.700000    2.972759    3.103770    3.043931
    9.800000    2.890895    3.030533    2.954694
    9.900000    2.815403    2.971492    2.872537
   10.000000    2.765912    2.927110    2.802647
   10.100000    2.734624    2.885070    2.731579
   10.200000    2.687355    2.834159    2.646263
   10.300000    2.616582    2.779018    2.552776
   10.500000    2.490706    2.663035    2.370224
   11.000000    2.155003    2.390943    2.104357
   11.500000    1.895808    2.078445    1.935638
   12.000000    1.661985    1.753439    1.679269
   12.500000    1.418444    1.505520    1.428227
   13.000000    1.191233    1.274717    1.183450
   13.500000    1.062683    1.121010    1.081218
   14.000000    0.990921    1.018296    0.987950
   14.500000    0.984034    0.944339    0.975726
   15.000000    0.843766    0.833801    0.821895
   15.500000    0.734099    0.763157    0.745783
   16.000000    0.665179    0.707043    0.677893
   16.500000    0.613792    0.650954    0.615366
   17.000000    0.590103    0.607642    0.566438
   17.500000    0.548743    0.566170    0.523882
   18.000000    0.509155    0.522330    0.498286
   18.500000    0.473020    0.486558    0.466543
   19.000000    0.434480    0.457961    0.435608
   19.500000    0.414929    0.433561    0.411307
   20.000000    0.384934    0.396302    0.383784
   20.500000    0.362458    0.379464    0.368298
   21.000000    0.418067    0.364119    0.390689
   21.500000    0.379410    0.410857    0.465792
   22.000000    0.392105    0.459898    0.424191
   22.500000    0.445322    0.566505    0.448784
   23.000000    0.521174    0.634674    0.518075
   23.500000    0.498258    0.429491    0.443013
   24.000000    0.377998    0.324929    0.402275
   24.500000    0.327391    0.316698    0.341479
   25.000000    0.301765    0.295491    0.297722
```

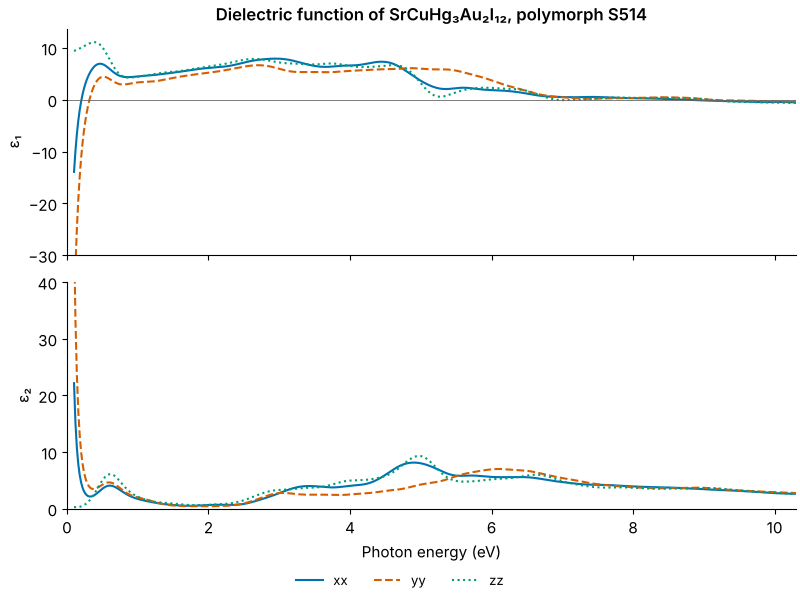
The real (top) and imaginary (bottom) diagonal parts of the dielectric tensor from independent transitions in r²SCAN+rVV10, with the free electrons' term. It is drawn from 0.1 eV, with the scales cut.

The table gives the tensor that results, in the axes above, each value as a mean over 0.02 eV. The complex index is n + ik = √ε, the absorption coefficient is α = 4πk/λ, and the reflectance face on is |(√ε − 1)/(√ε + 1)|². In the table n, k and α are those of the mean of the tensor's diagonal, and R is the mean over its three principal polarisations.

| Energy (eV) | ε₁ xx | ε₁ yy | ε₁ zz | ε₂ xx | ε₂ yy | ε₂ zz | n | k | α (1/µm) | R (%) |
| --- | --- | --- | --- | --- | --- | --- | --- | --- | --- | --- |
| 0.2 | -0.36 | -11.30 | 10.01 | 4.65 | 10.06 | 0.41 | 1.503 | 1.676 | 3.40 | 43.2 |
| 0.3 | 4.52 | -1.07 | 10.76 | 2.23 | 4.16 | 1.21 | 2.248 | 0.564 | 1.71 | 26.6 |
| 0.4 | 6.57 | 3.12 | 11.09 | 2.49 | 3.53 | 2.91 | 2.689 | 0.554 | 2.25 | 23.1 |
| 0.5 | 6.87 | 4.41 | 10.12 | 3.52 | 4.24 | 4.99 | 2.778 | 0.765 | 3.87 | 25.2 |
| 0.6 | 5.97 | 4.01 | 7.84 | 4.08 | 4.65 | 6.09 | 2.613 | 0.945 | 5.74 | 25.0 |
| 0.7 | 4.91 | 3.21 | 5.57 | 3.70 | 4.12 | 5.51 | 2.338 | 0.950 | 6.74 | 22.4 |
| 0.8 | 4.41 | 2.93 | 4.44 | 2.88 | 3.15 | 4.09 | 2.133 | 0.790 | 6.41 | 18.4 |
| 0.9 | 4.37 | 3.12 | 4.27 | 2.19 | 2.41 | 2.88 | 2.069 | 0.602 | 5.49 | 15.5 |
| 1.0 | 4.48 | 3.34 | 4.43 | 1.73 | 2.01 | 2.13 | 2.075 | 0.471 | 4.78 | 14.3 |
| 1.1 | 4.60 | 3.42 | 4.64 | 1.42 | 1.70 | 1.64 | 2.090 | 0.380 | 4.23 | 13.8 |
| 1.2 | 4.73 | 3.50 | 4.88 | 1.16 | 1.35 | 1.31 | 2.111 | 0.302 | 3.67 | 13.6 |
| 1.3 | 4.87 | 3.67 | 5.11 | 0.95 | 0.99 | 1.13 | 2.147 | 0.238 | 3.13 | 13.7 |
| 1.4 | 5.04 | 3.93 | 5.28 | 0.78 | 0.73 | 1.02 | 2.188 | 0.193 | 2.74 | 14.1 |
| 1.5 | 5.22 | 4.21 | 5.39 | 0.66 | 0.57 | 0.92 | 2.228 | 0.161 | 2.45 | 14.6 |
| 1.6 | 5.40 | 4.45 | 5.54 | 0.57 | 0.49 | 0.78 | 2.269 | 0.136 | 2.20 | 15.2 |
| 1.7 | 5.61 | 4.66 | 5.74 | 0.52 | 0.46 | 0.68 | 2.314 | 0.120 | 2.06 | 15.8 |
| 1.8 | 5.82 | 4.85 | 5.97 | 0.53 | 0.45 | 0.64 | 2.358 | 0.115 | 2.09 | 16.4 |
| 1.9 | 5.99 | 5.03 | 6.19 | 0.59 | 0.44 | 0.66 | 2.398 | 0.118 | 2.26 | 17.0 |
| 2.0 | 6.12 | 5.20 | 6.40 | 0.66 | 0.44 | 0.70 | 2.433 | 0.123 | 2.50 | 17.5 |
| 2.1 | 6.22 | 5.39 | 6.60 | 0.70 | 0.45 | 0.76 | 2.468 | 0.129 | 2.74 | 18.0 |
| 2.2 | 6.35 | 5.60 | 6.83 | 0.70 | 0.49 | 0.82 | 2.506 | 0.134 | 2.98 | 18.5 |
| 2.3 | 6.54 | 5.85 | 7.11 | 0.68 | 0.56 | 0.94 | 2.553 | 0.142 | 3.31 | 19.2 |
| 2.4 | 6.82 | 6.11 | 7.42 | 0.70 | 0.70 | 1.15 | 2.609 | 0.163 | 3.97 | 20.0 |
| 2.5 | 7.16 | 6.37 | 7.69 | 0.85 | 0.94 | 1.50 | 2.667 | 0.205 | 5.20 | 20.9 |
| 2.6 | 7.46 | 6.57 | 7.85 | 1.12 | 1.29 | 1.96 | 2.714 | 0.268 | 7.07 | 21.7 |
| 2.7 | 7.68 | 6.65 | 7.85 | 1.48 | 1.72 | 2.45 | 2.741 | 0.344 | 9.40 | 22.3 |
| 2.8 | 7.82 | 6.57 | 7.68 | 1.87 | 2.16 | 2.88 | 2.745 | 0.420 | 11.92 | 22.7 |
| 2.9 | 7.91 | 6.33 | 7.42 | 2.29 | 2.55 | 3.17 | 2.731 | 0.489 | 14.37 | 22.8 |
| 3.0 | 7.91 | 5.96 | 7.18 | 2.75 | 2.77 | 3.31 | 2.704 | 0.544 | 16.56 | 22.8 |
| 3.1 | 7.78 | 5.61 | 7.04 | 3.23 | 2.77 | 3.38 | 2.674 | 0.585 | 18.37 | 22.6 |
| 3.2 | 7.51 | 5.39 | 6.97 | 3.63 | 2.65 | 3.47 | 2.646 | 0.614 | 19.92 | 22.4 |
| 3.3 | 7.15 | 5.33 | 6.91 | 3.90 | 2.53 | 3.60 | 2.621 | 0.637 | 21.32 | 22.3 |
| 3.4 | 6.79 | 5.34 | 6.82 | 4.00 | 2.48 | 3.69 | 2.597 | 0.653 | 22.50 | 22.1 |
| 3.5 | 6.52 | 5.34 | 6.80 | 3.98 | 2.48 | 3.74 | 2.579 | 0.660 | 23.40 | 22.0 |
| 3.6 | 6.35 | 5.31 | 6.89 | 3.88 | 2.49 | 3.85 | 2.573 | 0.662 | 24.15 | 21.9 |
| 3.7 | 6.35 | 5.30 | 6.98 | 3.78 | 2.45 | 4.12 | 2.580 | 0.668 | 25.06 | 22.1 |
| 3.8 | 6.45 | 5.36 | 6.94 | 3.78 | 2.42 | 4.48 | 2.593 | 0.686 | 26.43 | 22.3 |
| 3.9 | 6.55 | 5.47 | 6.74 | 3.90 | 2.44 | 4.80 | 2.601 | 0.714 | 28.21 | 22.7 |
| 4.0 | 6.60 | 5.56 | 6.50 | 4.05 | 2.52 | 4.97 | 2.601 | 0.739 | 29.97 | 22.9 |
| 4.1 | 6.66 | 5.62 | 6.33 | 4.16 | 2.62 | 5.02 | 2.603 | 0.756 | 31.40 | 23.1 |
| 4.2 | 6.85 | 5.68 | 6.29 | 4.31 | 2.70 | 5.07 | 2.620 | 0.769 | 32.74 | 23.4 |
| 4.3 | 7.11 | 5.76 | 6.34 | 4.65 | 2.81 | 5.21 | 2.653 | 0.796 | 34.67 | 24.0 |
| 4.4 | 7.30 | 5.84 | 6.43 | 5.23 | 2.97 | 5.43 | 2.690 | 0.844 | 37.64 | 24.8 |
| 4.5 | 7.29 | 5.87 | 6.56 | 5.98 | 3.14 | 5.79 | 2.721 | 0.913 | 41.64 | 25.7 |
| 4.6 | 6.98 | 5.89 | 6.67 | 6.81 | 3.28 | 6.38 | 2.742 | 1.001 | 46.67 | 26.7 |
| 4.7 | 6.33 | 5.97 | 6.56 | 7.54 | 3.42 | 7.27 | 2.742 | 1.109 | 52.81 | 27.9 |
| 4.8 | 5.46 | 6.07 | 5.96 | 8.00 | 3.67 | 8.30 | 2.709 | 1.229 | 59.77 | 29.0 |
| 4.9 | 4.53 | 6.08 | 4.76 | 8.14 | 3.99 | 9.11 | 2.633 | 1.344 | 66.77 | 30.0 |
| 5.0 | 3.66 | 5.98 | 3.19 | 8.02 | 4.27 | 9.29 | 2.514 | 1.430 | 72.48 | 30.7 |
| 5.1 | 2.92 | 5.88 | 1.69 | 7.67 | 4.47 | 8.67 | 2.373 | 1.462 | 75.56 | 30.8 |
| 5.2 | 2.38 | 5.85 | 0.77 | 7.17 | 4.66 | 7.48 | 2.247 | 1.432 | 75.49 | 30.4 |
| 5.3 | 2.09 | 5.85 | 0.60 | 6.60 | 4.93 | 6.23 | 2.170 | 1.364 | 73.28 | 29.2 |
| 5.4 | 2.08 | 5.80 | 0.95 | 6.10 | 5.31 | 5.34 | 2.151 | 1.298 | 71.05 | 27.7 |
| 5.5 | 2.22 | 5.61 | 1.44 | 5.84 | 5.74 | 4.91 | 2.167 | 1.268 | 70.67 | 26.6 |
| 5.6 | 2.31 | 5.29 | 1.83 | 5.82 | 6.10 | 4.79 | 2.184 | 1.275 | 72.34 | 26.4 |
| 5.7 | 2.23 | 4.94 | 2.09 | 5.86 | 6.37 | 4.81 | 2.185 | 1.300 | 75.09 | 26.5 |
| 5.8 | 2.07 | 4.57 | 2.25 | 5.82 | 6.59 | 4.90 | 2.174 | 1.328 | 78.05 | 26.8 |
| 5.9 | 1.93 | 4.18 | 2.32 | 5.71 | 6.80 | 5.05 | 2.157 | 1.357 | 81.12 | 27.1 |
| 6.0 | 1.86 | 3.74 | 2.28 | 5.62 | 6.95 | 5.19 | 2.133 | 1.388 | 84.38 | 27.4 |
| 6.1 | 1.80 | 3.25 | 2.19 | 5.57 | 7.01 | 5.27 | 2.102 | 1.416 | 87.54 | 27.7 |
| 6.2 | 1.71 | 2.80 | 2.12 | 5.57 | 6.96 | 5.34 | 2.070 | 1.439 | 90.41 | 27.9 |
| 6.3 | 1.59 | 2.43 | 2.07 | 5.59 | 6.88 | 5.45 | 2.041 | 1.462 | 93.38 | 28.3 |
| 6.4 | 1.41 | 2.06 | 1.96 | 5.59 | 6.81 | 5.63 | 2.011 | 1.495 | 96.96 | 28.8 |
| 6.5 | 1.18 | 1.66 | 1.71 | 5.56 | 6.70 | 5.85 | 1.967 | 1.534 | 101.07 | 29.5 |
| 6.6 | 0.94 | 1.28 | 1.29 | 5.45 | 6.49 | 6.00 | 1.906 | 1.569 | 104.93 | 30.1 |
| 6.7 | 0.74 | 0.97 | 0.79 | 5.26 | 6.22 | 5.95 | 1.831 | 1.587 | 107.77 | 30.4 |
| 6.8 | 0.62 | 0.74 | 0.33 | 5.05 | 5.93 | 5.69 | 1.753 | 1.585 | 109.23 | 30.5 |
| 6.9 | 0.56 | 0.58 | 0.03 | 4.86 | 5.65 | 5.28 | 1.684 | 1.564 | 109.34 | 30.2 |
| 7.0 | 0.52 | 0.48 | -0.08 | 4.70 | 5.41 | 4.87 | 1.629 | 1.533 | 108.74 | 29.7 |
| 7.1 | 0.49 | 0.37 | -0.07 | 4.56 | 5.20 | 4.54 | 1.587 | 1.502 | 108.07 | 29.1 |
| 7.2 | 0.48 | 0.26 | -0.03 | 4.42 | 4.98 | 4.29 | 1.550 | 1.471 | 107.37 | 28.5 |
| 7.3 | 0.51 | 0.20 | 0.03 | 4.31 | 4.74 | 4.07 | 1.521 | 1.438 | 106.37 | 27.8 |
| 7.4 | 0.54 | 0.19 | 0.13 | 4.26 | 4.51 | 3.89 | 1.502 | 1.404 | 105.31 | 27.0 |
| 7.5 | 0.52 | 0.22 | 0.25 | 4.24 | 4.33 | 3.78 | 1.493 | 1.378 | 104.75 | 26.4 |
| 7.6 | 0.47 | 0.25 | 0.36 | 4.21 | 4.19 | 3.73 | 1.486 | 1.360 | 104.80 | 26.0 |
| 7.7 | 0.40 | 0.27 | 0.43 | 4.15 | 4.07 | 3.74 | 1.478 | 1.349 | 105.27 | 25.7 |
| 7.8 | 0.35 | 0.29 | 0.43 | 4.08 | 3.97 | 3.77 | 1.468 | 1.341 | 106.02 | 25.6 |
| 7.9 | 0.32 | 0.32 | 0.38 | 4.00 | 3.88 | 3.76 | 1.454 | 1.334 | 106.79 | 25.4 |
| 8.0 | 0.29 | 0.33 | 0.33 | 3.94 | 3.80 | 3.70 | 1.440 | 1.324 | 107.38 | 25.3 |
| 8.1 | 0.27 | 0.36 | 0.31 | 3.88 | 3.72 | 3.63 | 1.427 | 1.313 | 107.78 | 25.0 |
| 8.2 | 0.24 | 0.39 | 0.32 | 3.84 | 3.66 | 3.57 | 1.418 | 1.301 | 108.11 | 24.8 |
| 8.3 | 0.22 | 0.43 | 0.34 | 3.80 | 3.63 | 3.53 | 1.414 | 1.292 | 108.66 | 24.5 |
| 8.4 | 0.18 | 0.46 | 0.37 | 3.78 | 3.63 | 3.52 | 1.413 | 1.289 | 109.75 | 24.5 |
| 8.5 | 0.11 | 0.46 | 0.36 | 3.75 | 3.65 | 3.54 | 1.410 | 1.293 | 111.43 | 24.6 |
| 8.6 | 0.05 | 0.43 | 0.33 | 3.70 | 3.66 | 3.56 | 1.400 | 1.300 | 113.30 | 24.9 |
| 8.7 | 0.00 | 0.39 | 0.29 | 3.64 | 3.67 | 3.56 | 1.389 | 1.305 | 115.09 | 25.1 |
| 8.8 | -0.06 | 0.34 | 0.25 | 3.59 | 3.69 | 3.57 | 1.377 | 1.312 | 117.04 | 25.3 |
| 8.9 | -0.12 | 0.24 | 0.20 | 3.52 | 3.71 | 3.59 | 1.363 | 1.323 | 119.32 | 25.7 |
| 9.0 | -0.16 | 0.11 | 0.12 | 3.44 | 3.69 | 3.62 | 1.342 | 1.334 | 121.70 | 26.2 |
| 9.1 | -0.18 | -0.02 | -0.01 | 3.37 | 3.60 | 3.63 | 1.316 | 1.343 | 123.87 | 26.6 |
| 9.2 | -0.22 | -0.09 | -0.17 | 3.32 | 3.48 | 3.58 | 1.286 | 1.346 | 125.54 | 26.9 |
| 9.3 | -0.26 | -0.12 | -0.30 | 3.27 | 3.37 | 3.48 | 1.256 | 1.343 | 126.60 | 27.1 |
| 9.4 | -0.30 | -0.14 | -0.38 | 3.21 | 3.30 | 3.35 | 1.230 | 1.336 | 127.30 | 27.2 |
| 9.5 | -0.34 | -0.17 | -0.42 | 3.15 | 3.25 | 3.23 | 1.207 | 1.329 | 128.00 | 27.3 |
| 9.6 | -0.39 | -0.20 | -0.45 | 3.08 | 3.18 | 3.13 | 1.184 | 1.323 | 128.71 | 27.4 |
| 9.7 | -0.43 | -0.23 | -0.48 | 3.00 | 3.10 | 3.05 | 1.160 | 1.315 | 129.26 | 27.5 |
| 9.8 | -0.46 | -0.25 | -0.51 | 2.91 | 3.03 | 2.97 | 1.138 | 1.304 | 129.56 | 27.5 |
| 9.9 | -0.46 | -0.26 | -0.53 | 2.81 | 2.98 | 2.89 | 1.119 | 1.292 | 129.67 | 27.4 |
| 10.0 | -0.45 | -0.28 | -0.55 | 2.75 | 2.93 | 2.81 | 1.104 | 1.282 | 129.95 | 27.3 |
| 10.1 | -0.44 | -0.30 | -0.58 | 2.72 | 2.88 | 2.73 | 1.088 | 1.276 | 130.60 | 27.4 |
| 10.2 | -0.47 | -0.33 | -0.61 | 2.68 | 2.83 | 2.64 | 1.069 | 1.270 | 131.33 | 27.5 |
| 10.5 | -0.54 | -0.40 | -0.61 | 2.50 | 2.67 | 2.36 | 1.012 | 1.241 | 132.06 | 27.6 |
| 11.0 | -0.58 | -0.51 | -0.50 | 2.14 | 2.39 | 2.11 | 0.934 | 1.185 | 132.14 | 27.4 |
| 11.5 | -0.57 | -0.58 | -0.51 | 1.89 | 2.08 | 1.93 | 0.864 | 1.140 | 132.90 | 27.6 |
| 12.0 | -0.53 | -0.56 | -0.57 | 1.66 | 1.75 | 1.68 | 0.785 | 1.082 | 131.58 | 27.9 |
| 12.5 | -0.51 | -0.53 | -0.49 | 1.43 | 1.51 | 1.42 | 0.717 | 1.013 | 128.31 | 27.8 |
| 13.0 | -0.40 | -0.42 | -0.39 | 1.19 | 1.28 | 1.19 | 0.664 | 0.918 | 120.94 | 26.5 |
| 13.5 | -0.25 | -0.31 | -0.27 | 1.06 | 1.12 | 1.08 | 0.649 | 0.837 | 114.47 | 24.1 |
| 14.0 | -0.13 | -0.19 | -0.15 | 0.99 | 1.01 | 0.99 | 0.653 | 0.764 | 108.37 | 21.2 |
| 14.5 | -0.14 | -0.13 | -0.12 | 0.99 | 0.95 | 0.97 | 0.653 | 0.745 | 109.42 | 20.5 |
| 15.0 | -0.13 | -0.09 | -0.12 | 0.84 | 0.83 | 0.82 | 0.602 | 0.690 | 104.90 | 20.8 |
| 15.5 | -0.03 | 0.00 | -0.02 | 0.73 | 0.76 | 0.74 | 0.602 | 0.618 | 97.07 | 18.3 |
| 16.0 | 0.04 | 0.06 | 0.03 | 0.67 | 0.70 | 0.68 | 0.604 | 0.566 | 91.81 | 16.5 |
| 16.5 | 0.11 | 0.10 | 0.08 | 0.62 | 0.66 | 0.62 | 0.606 | 0.520 | 86.91 | 14.9 |
| 17.0 | 0.16 | 0.15 | 0.14 | 0.58 | 0.61 | 0.56 | 0.614 | 0.476 | 81.99 | 13.3 |
| 17.5 | 0.20 | 0.20 | 0.20 | 0.55 | 0.57 | 0.53 | 0.626 | 0.437 | 77.54 | 11.7 |
| 18.0 | 0.23 | 0.23 | 0.25 | 0.51 | 0.52 | 0.50 | 0.634 | 0.404 | 73.62 | 10.5 |
| 18.5 | 0.27 | 0.28 | 0.29 | 0.47 | 0.49 | 0.47 | 0.644 | 0.369 | 69.19 | 9.3 |
| 19.0 | 0.31 | 0.32 | 0.33 | 0.43 | 0.46 | 0.43 | 0.657 | 0.336 | 64.76 | 8.1 |
| 19.5 | 0.36 | 0.36 | 0.37 | 0.41 | 0.43 | 0.41 | 0.677 | 0.309 | 61.05 | 6.9 |
| 20.0 | 0.40 | 0.39 | 0.41 | 0.39 | 0.40 | 0.39 | 0.693 | 0.281 | 57.00 | 5.9 |
| 20.5 | 0.45 | 0.45 | 0.46 | 0.36 | 0.38 | 0.37 | 0.722 | 0.257 | 53.32 | 4.7 |
| 21.0 | 0.51 | 0.52 | 0.55 | 0.42 | 0.37 | 0.39 | 0.768 | 0.254 | 54.06 | 3.7 |
| 21.5 | 0.50 | 0.54 | 0.51 | 0.37 | 0.41 | 0.46 | 0.768 | 0.271 | 58.96 | 4.0 |
| 22.0 | 0.56 | 0.62 | 0.51 | 0.40 | 0.46 | 0.43 | 0.799 | 0.269 | 60.05 | 3.5 |
| 22.5 | 0.57 | 0.58 | 0.52 | 0.43 | 0.56 | 0.44 | 0.804 | 0.299 | 68.09 | 3.8 |
| 23.0 | 0.57 | 0.49 | 0.54 | 0.53 | 0.63 | 0.52 | 0.809 | 0.345 | 80.43 | 4.6 |
| 23.5 | 0.37 | 0.24 | 0.39 | 0.49 | 0.43 | 0.45 | 0.670 | 0.339 | 80.69 | 7.9 |
| 24.0 | 0.41 | 0.40 | 0.44 | 0.39 | 0.33 | 0.41 | 0.697 | 0.268 | 65.19 | 5.6 |
| 24.5 | 0.42 | 0.43 | 0.39 | 0.33 | 0.32 | 0.34 | 0.687 | 0.240 | 59.60 | 5.4 |
| 25.0 | 0.44 | 0.46 | 0.45 | 0.30 | 0.29 | 0.29 | 0.703 | 0.210 | 53.12 | 4.5 |

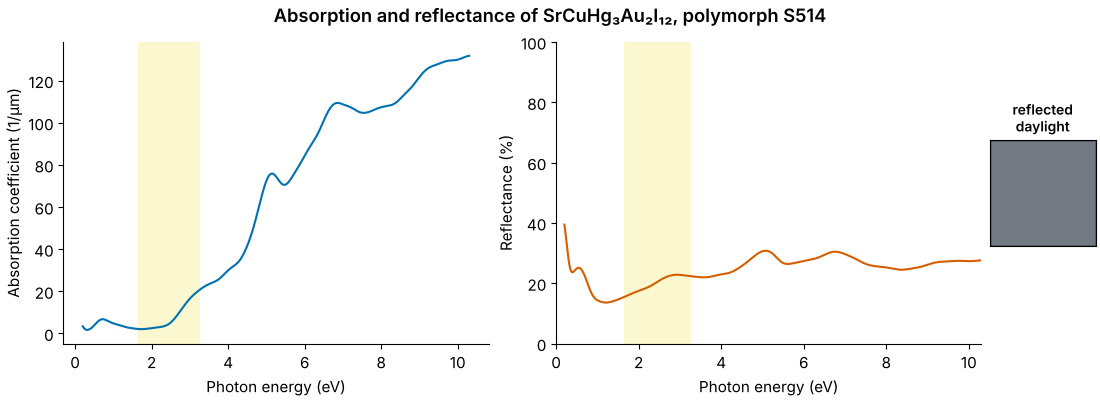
The absorption coefficient of the mean permittivity (left), and the reflectance face on as a mean over polarisations, smoothed by 0.05 eV (middle). Yellow marks the visible range. The square is the colour of reflected daylight.

Reflected daylight has the CIELAB coordinates L* 51, a* 0, b* -6, which is grey.

These are the most prominent peaks of the mean ε₂ between bands below 10 eV, after smoothing by 0.1 eV.

| Energy (eV) | ε₂ |
| --- | --- |
| 0.62 | 4.21 |
| 4.98 | 7.03 |

### Energy loss and films

A fast electron loses energy in proportion to −Im(1/ε), which peaks at a plasmon, where ε₁ passes through zero. A peak at which ε₁ stays far from zero comes from transitions between bands, and the main plasmon can lie above the range shown. Local fields, which are left out, move such peaks.

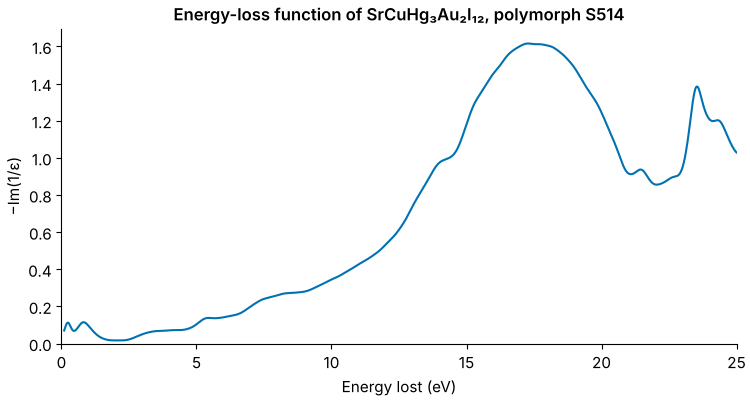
The loss function of the mean permittivity, as fast electrons would see it at small angles, smoothed by 0.1 eV.

| Peak (eV) | −Im(1/ε) | ε₁ there | ε₂ there |
| --- | --- | --- | --- |
| 17.28 | 1.62 | 0.18 | 0.56 |
| 23.54 | 1.38 | 0.34 | 0.43 |

A free-standing film of thickness d passes the share |(1 − r²) e^(iδ) / (1 − r² e^(2iδ))|² of the light, with r = (√ε − 1)/(√ε + 1) and δ = 2π √ε d/λ. The table gives it in %, for the mean permittivity.

| Wavelength (nm) | 5 nm | 20 nm | 50 nm |
| --- | --- | --- | --- |
| 193 | 45.1 | 10.4 | 0.6 |
| 248 | 46.7 | 13.2 | 1.7 |
| 355 | 72.9 | 33.9 | 20.8 |
| 405 | 76.9 | 37.6 | 24.6 |
| 486 | 89.1 | 53.9 | 35.3 |
| 589 | 95.0 | 71.5 | 44.7 |
| 656 | 96.2 | 77.2 | 49.6 |
| 1064 | 95.8 | 83.0 | 61.7 |
| 1550 | 93.4 | 76.7 | 53.9 |
| 2500 | 94.8 | 80.3 | 58.1 |

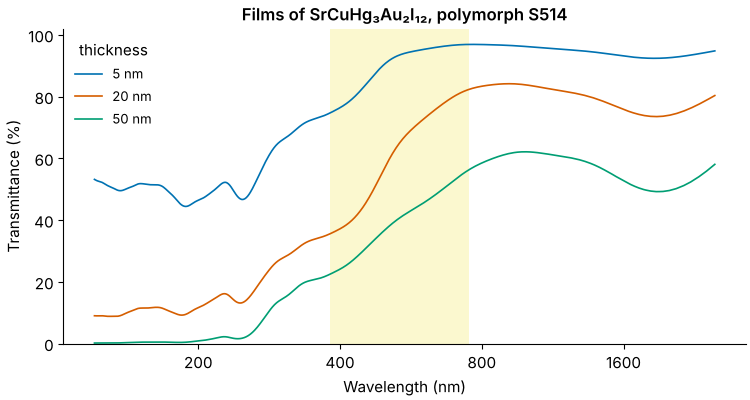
The transmittance of free-standing films of fine grains. Yellow marks the visible range.

### Error bars

Each value was found again on each mesh alone. Its error bar is their standard deviation. The meshes are close to each other, and all have the same count along a₂ and a₃, so that covers only part of the sampling's error, and not the smearing, the functional or the assumed damping. Every mesh has the carriers' plasma energies, whose own error is left out.

|  | Value | 8×5×2 | 9×5×2 | 10×5×2 | ± |
| --- | --- | --- | --- | --- | --- |
| Plasma edge along x, where ε₁ first rises through zero (eV) | 0.21 | 0.21 | 0.21 | 0.20 | 0.00 |
| Plasma edge along y, where ε₁ first rises through zero (eV) | 0.32 | 0.32 | 0.32 | 0.32 | 0.00 |
| Reflectance at 193 nm (%) | 28.9 | 29.1 | 28.9 | 28.8 | 0.1 |
| Reflectance at 450 nm (%) | 22.5 | 22.5 | 22.5 | 22.6 | 0.0 |
| Reflectance at 589 nm (%) | 18.0 | 18.0 | 18.0 | 18.0 | 0.0 |
| Reflectance at 1550 nm (%) | 18.4 | 18.4 | 18.4 | 18.3 | 0.0 |

### Limits

n, k, α, the loss function and the films use the plain mean of ε, which is rough wherever ε₁ has unlike signs along the axes.
